# Inelastic neutron scattering: ZrTa2In3F23, polymorph F1

The nominal charges in ZrTa2In3F23 are Zr +4, Ta +5, In +3 and F -1.

The phonons here are calculated in the learned interatomic potential that was used for the structure search.

A neutron that creates a phonon loses that phonon's energy, so the scattering at each momentum transfer Q maps the spectrum. For one mode of angular frequency ω and eigenvector e, the strength is |Σ b·exp(−Q·U·Q/2)·(Q·e)/√m|²·(n + 1)·ħ/(2ω). Σ runs over the primitive cell's N atoms, b is the natural element's coherent scattering length in pymatgen's table, U the atom's mean square displacement, m its mass and n the mode's occupation. The dynamical matrix is taken at Q with the atoms' positions in its phases, so e already holds the phase factor through which the atoms interfere. S(Q, E) is the sum of the strengths in an energy bin, averaged over the directions of Q, and divided by N and by the bin's width. Modes under 0.1 THz are left out.

Polymorph F1's values are those of ordering F1-1 (P1, 58 atoms) alone. It stands for 100% of the weight at 300 K, which is its own and that of any other orderings that weren't calculated and are assigned to it. It is periodic, so disorder among the sites isn't included.

## Polymorph F1

The phonons are the learned potential's, from a supercell of 3016 atoms. In each of 40 shells of Q, 0.25 1/Å thick, 100 vectors were drawn at random. The table gives S(Q, E) in thousandths of fm² per meV and atom, averaged over ranges of Q in 1/Å. Empty rows are skipped. Below the optical modes the scattering comes from few of the vectors, and is the least sure. Warming fills the low modes, but its thermal factor also weakens every one-phonon line, so the warm spectrum can lie under the cold one at high energies.

| Energy (meV) | 20 K, Q 0 to 2 | 20 K, Q 2 to 4 | 20 K, Q 4 to 6 | 20 K, Q 6 to 8 | 20 K, Q 8 to 10 | 300 K, Q 2 to 10 |
| --- | --- | --- | --- | --- | --- | --- |
| 0.0 to 2.5 | 1.7 | 12.9 | 30.8 | 70.6 | 103.7 | 274.8 |
| 2.5 to 4.9 | 4.1 | 52.2 | 123.9 | 218.2 | 282.1 | 419.0 |
| 4.9 to 7.4 | 3.7 | 49.1 | 122.9 | 210.1 | 266.6 | 294.4 |
| 7.4 to 9.9 | 3.2 | 53.9 | 127.9 | 216.9 | 291.8 | 227.0 |
| 9.9 to 12.4 | 2.7 | 44.1 | 107.4 | 187.6 | 249.5 | 164.4 |
| 12.4 to 14.8 | 2.0 | 31.4 | 76.2 | 133.5 | 177.0 | 107.2 |
| 14.8 to 17.3 | 1.8 | 24.9 | 60.7 | 102.5 | 138.6 | 75.6 |
| 17.3 to 19.8 | 2.0 | 25.5 | 62.2 | 108.0 | 150.0 | 71.3 |
| 19.8 to 22.3 | 2.6 | 25.9 | 63.0 | 107.6 | 149.9 | 66.2 |
| 22.3 to 24.7 | 2.4 | 20.1 | 48.8 | 84.8 | 117.3 | 49.4 |
| 24.7 to 27.2 | 2.2 | 16.5 | 40.7 | 68.7 | 94.9 | 38.0 |
| 27.2 to 29.7 | 2.1 | 15.3 | 35.7 | 62.3 | 87.9 | 30.8 |
| 29.7 to 32.2 | 2.6 | 16.1 | 39.5 | 69.0 | 98.3 | 32.5 |
| 32.2 to 34.6 | 2.7 | 14.5 | 36.0 | 62.0 | 86.9 | 28.6 |
| 34.6 to 37.1 | 3.2 | 15.0 | 37.5 | 65.9 | 92.0 | 29.7 |
| 37.1 to 39.6 | 2.2 | 10.5 | 24.6 | 45.7 | 61.8 | 21.0 |
| 39.6 to 42.1 | 1.4 | 6.0 | 15.6 | 28.1 | 38.5 | 12.8 |
| 42.1 to 44.5 | 0.7 | 3.8 | 9.3 | 17.1 | 24.2 | 8.1 |
| 44.5 to 47.0 | 0.5 | 2.3 | 5.9 | 10.6 | 15.8 | 5.0 |
| 47.0 to 49.5 | 0.3 | 1.9 | 4.6 | 9.0 | 12.3 | 4.6 |
| 49.5 to 52.0 | 0.3 | 1.8 | 4.9 | 8.8 | 12.8 | 4.2 |
| 52.0 to 54.4 | 0.3 | 2.8 | 7.0 | 12.1 | 17.7 | 6.2 |
| 54.4 to 56.9 | 0.5 | 4.6 | 12.4 | 21.4 | 32.1 | 10.5 |
| 56.9 to 59.4 | 0.6 | 4.5 | 12.3 | 19.8 | 30.4 | 10.3 |
| 59.4 to 61.9 | 0.8 | 5.2 | 14.7 | 25.3 | 36.9 | 12.1 |
| 61.9 to 64.3 | 0.9 | 4.0 | 11.6 | 19.4 | 30.1 | 9.6 |
| 64.3 to 66.8 | 0.8 | 4.3 | 11.5 | 19.3 | 28.4 | 9.3 |
| 66.8 to 69.3 | 0.7 | 3.0 | 7.9 | 14.2 | 22.9 | 6.6 |
| 69.3 to 71.8 | 0.2 | 1.1 | 3.0 | 5.0 | 7.5 | 2.3 |
| 71.8 to 74.2 | 0.1 | 0.3 | 0.7 | 1.3 | 1.8 | 0.6 |
| 74.2 to 76.7 | 0.3 | 1.4 | 3.6 | 5.9 | 8.7 | 2.8 |
| 76.7 to 79.2 | 0.8 | 3.1 | 8.0 | 14.5 | 21.7 | 6.6 |
| 79.2 to 81.7 | 0.8 | 2.6 | 7.3 | 12.1 | 18.9 | 5.5 |
| 81.7 to 84.1 | 0.3 | 1.3 | 3.5 | 5.8 | 8.8 | 2.4 |
| 84.1 to 86.6 | 0.1 | 1.2 | 2.9 | 5.0 | 7.3 | 1.6 |
| 86.6 to 89.1 | 0.2 | 1.9 | 4.9 | 8.1 | 11.9 | 2.6 |
| 89.1 to 91.6 | 0.5 | 2.3 | 5.8 | 9.9 | 14.5 | 3.3 |
| 91.6 to 94.0 | 0.2 | 0.7 | 1.7 | 2.9 | 4.4 | 1.0 |
| 94.0 to 96.5 | 0.5 | 1.4 | 3.4 | 6.5 | 9.4 | 2.0 |

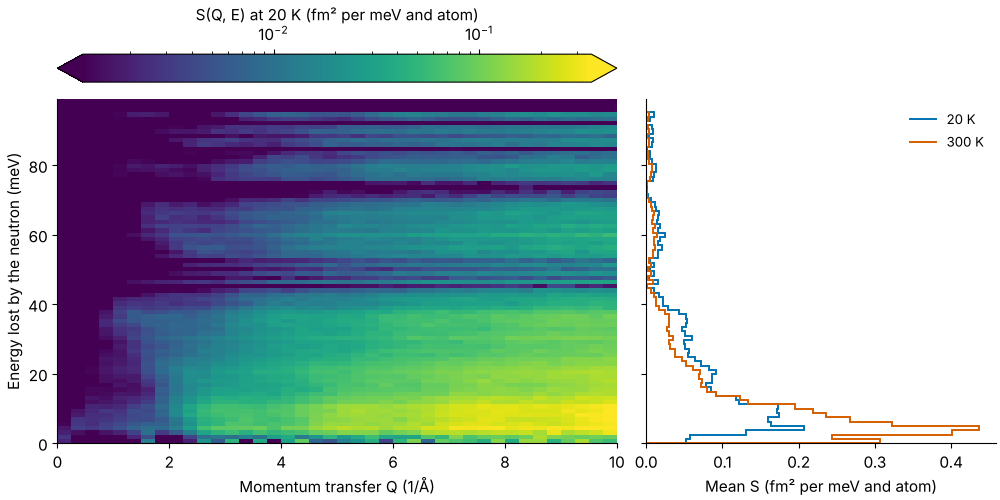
The coherent one-phonon scattering by a powder of F1 at 20 K (left, on a logarithmic scale), and its mean over Q from 2 to 10 1/Å at two temperatures (right). The speckle comes from sampling 100 vectors in each shell of Q.

These are the peaks of the mean spectrum at 20 K. A peak is a bin, 1.24 meV wide, that stands over three combined standard errors above the dip between it and any higher one. The search starts after the first bin that lies wholly above 0.1 THz, and at most the ten highest are listed.

| Energy (meV) | THz | S (fm² per meV and atom) | Standard error of S over ten batches of directions |
| --- | --- | --- | --- |
| 4.3 | 1.05 | 0.2070 | ±0.0019 |
| 8.0 | 1.94 | 0.1742 | ±0.0019 |
| 20.4 | 4.94 | 0.0911 | ±0.0011 |
| 30.3 | 7.33 | 0.0602 | ±0.0005 |
| 35.3 | 8.53 | 0.0529 | ±0.0006 |
| 46.4 | 11.22 | 0.0157 | ±0.0004 |
| 56.3 | 13.61 | 0.0201 | ±0.0002 |
| 60.0 | 14.51 | 0.0249 | ±0.0003 |
| 62.5 | 15.11 | 0.0186 | ±0.0003 |
| 66.2 | 16.01 | 0.0165 | ±0.0003 |

## Limits

As a test, six supercells were drawn from the harmonic phonons' own distribution of displacements, with zero-point motion. This is the rms force that the harmonic constants miss in them, as a share of the whole, at the first of 100, 300 and 600 K where it passes 40%. The test's supercell is smaller than the phonons', and has harmonic constants of its own. A large share need not shift an element's mean frequency much.

| T (K) | All atoms of F1 | F | Zr | In | Ta |
| --- | --- | --- | --- | --- | --- |
| 300 | 64% | 64% | 29% | 80% | 39% |

The bars cover the sampling alone. Incoherent scattering, absorption, scattering by several phonons and the modes' widths are left out, as is which Q and E an instrument can reach. With the force constants interpolated between the supercell's own wave vectors, F1 has imaginary modes down to 0.57i THz, which are left out of any sum that meets them. At q = (−1/9, −1/9, 1/9) in the conventional cell's reciprocal axes, interpolation gives 0.57i THz, and a supercell that holds that wave vector gives 0.36 THz. So that mode is an artefact of the interpolation. False softness tends to overstate the atoms' thermal motion, and makes other values that hang on the lowest modes less sure. In F1 64% of the rms force at 300 K isn't harmonic, so its values at that temperature and above are rough. No separate long-range electric term is added to the phonons, so the splitting of longitudinal from transverse optical modes is missing at Γ and rough near it. Neutrons are strongly absorbed by natural In, and that absorption is left out.
